# Bound pairs of defects: Mg5Zn8Sn5O4F28, polymorph F1

The nominal charges in Mg5Zn8Sn5O4F28 are Mg +2, Zn +2, Sn +2, O -2 and F -1.

Defects of opposite charge attract, and two antisites that undo each other can sit side by side. So the cheapest neutral exchanges or pairs of vacancies were put in one cell and relaxed, the first on its chosen site and the second on the nearest site of its kind. A vacancy near its own interstitial wasn't tried. Such a pair may heal, but where it doesn't it can be much cheaper than the two apart. Such a cell is neutral, but its dipole still meets its images. That is taken away as for two point charges, of the size that the two have when apart, in the static permittivity, and half of it joins the error bar, taken at their nominal charges if those are larger.

The supercell of 100 atoms, the settings of VASP's r²SCAN+rVV10, the formation energy and the crystal's chemical potentials are those of the native point defects. There the perfect cell's energy was −897.7847 eV, and HSE06's band edges gave E_v = 1.697 eV and a gap of 3.96 eV.

## The Mg-on-Zn antisite with the Zn-on-Mg antisite

The two sites are 3.25 Å apart in the perfect crystal. VASP printed this energy after each step of the relaxation, in eV, and then these last iterations.

```
   1 F= -.89744795E+03 E0= -.89744795E+03  d E =-.579148E-31
   1 F= -.89770170E+03 E0= -.89770170E+03  d E =-.897702E+03
   2 F= -.89773070E+03 E0= -.89773070E+03  d E =-.897731E+03
   3 F= -.89773852E+03 E0= -.89773852E+03  d E =-.897739E+03
   4 F= -.89774153E+03 E0= -.89774153E+03  d E =-.897742E+03
   5 F= -.89774303E+03 E0= -.89774303E+03  d E =-.897743E+03
   6 F= -.89774359E+03 E0= -.89774359E+03  d E =-.897744E+03
   1 F= -.89774326E+03 E0= -.89774326E+03  d E =-.897532E-25
   1 F= -.89774358E+03 E0= -.89774358E+03  d E =-.253373E-24
   1 F= -.89698856E+03 E0= -.89698856E+03  d E =-.734927E-14
   1 F= -.89774313E+03 E0= -.89774313E+03  d E =-.158349E-23

       N       E                     dE             d eps       ncg     rms          rms(c)
...
DAV:  11    -0.897747010876E+03    0.46722E-02   -0.19447E-02  1232   0.667E-01    0.434E-01
DAV:  12    -0.897744550493E+03    0.24604E-02   -0.39734E-02  1128   0.813E-01    0.269E-01
DAV:  13    -0.897744753882E+03   -0.20339E-03   -0.79131E-03  1152   0.619E-01    0.361E-01
DAV:  14    -0.897742816709E+03    0.19372E-02   -0.12628E-02  1168   0.406E-01    0.152E-01
DAV:  15    -0.897743117729E+03   -0.30102E-03   -0.58001E-03   824   0.187E-01    0.585E-02
DAV:  16    -0.897743130350E+03   -0.12621E-04   -0.48573E-04   472   0.118E-01
   1 F= -.89774313E+03 E0= -.89774313E+03  d E =-.158349E-23

  free  energy   TOTEN  =      -897.74313035 eV
  energy  without entropy=     -897.74313035  energy(sigma->0) =     -897.74313035
```

With the other k-point the same atoms gave this.

```
   1 F= -.89768350E+03 E0= -.89768350E+03  d E =-.541707E-38
```

Among the native defects, the two relaxed states gave these values.

| State | E_defect − E_perfect (eV) | Far atoms' constant (V) | E_corr (eV) | E_f against the pure elements, at E_F = 0 (eV) |
|---|---|---|---|---|
| Mg-on-Zn antisite at 0 | 0.748 | 0.000 | 0.000 | −3.79 |
| Zn-on-Mg antisite at 0 | −0.816 | 0.000 | 0.000 | 3.72 |

The pair's cell lies −897.7431 − (−897.7847) = 0.042 eV from the perfect one, and its largest force ended at 0.049 eV/Å. The relaxation and the second sampling of k took 46 min of wall time on 16 CPU cores. Far apart the two are cheapest at charges 0 and 0, where they cost (0.748) + (0.000) + (−0.816) + (0.000) = −0.069 eV, counting each one's difference and its correction. Their binding energy is −0.069 − (0.042) = −0.11 ± 0.01 eV, where a positive value means that they attract. The error bar covers the k-points, the corrections and the three relaxations, and leaves out strain between images and the functional. An exchange adds and removes nothing, so the pair costs 0.04 eV under any conditions.

## The F-on-O antisite with the O-on-F antisite

The two sites are 2.95 Å apart in the perfect crystal. VASP printed this energy after each step of the relaxation, in eV, and then these last iterations.

```
   1 F= -.89512182E+03 E0= -.89512182E+03  d E =-.580911E-23
   1 F= -.89662696E+03 E0= -.89662696E+03  d E =-.896627E+03
   2 F= -.89685467E+03 E0= -.89685467E+03  d E =-.896855E+03
   3 F= -.89702189E+03 E0= -.89702189E+03  d E =-.897022E+03
   4 F= -.89710593E+03 E0= -.89710593E+03  d E =-.897106E+03
   5 F= -.89715893E+03 E0= -.89715893E+03  d E =-.897159E+03
   6 F= -.89723663E+03 E0= -.89723663E+03  d E =-.897237E+03
   7 F= -.89727122E+03 E0= -.89727122E+03  d E =-.897271E+03
   8 F= -.89729114E+03 E0= -.89729114E+03  d E =-.897291E+03
   9 F= -.89730365E+03 E0= -.89730365E+03  d E =-.897304E+03
  10 F= -.89731112E+03 E0= -.89731112E+03  d E =-.897311E+03
  11 F= -.89731496E+03 E0= -.89731496E+03  d E =-.897315E+03
  12 F= -.89731823E+03 E0= -.89731823E+03  d E =-.897318E+03
  13 F= -.89732040E+03 E0= -.89732040E+03  d E =-.897320E+03
  14 F= -.89732179E+03 E0= -.89732179E+03  d E =-.897322E+03
   1 F= -.89732201E+03 E0= -.89732201E+03  d E =-.126208E-17

       N       E                     dE             d eps       ncg     rms          rms(c)
...
DAV:   2    -0.897334274150E+03    0.92017E-02   -0.14718E-01  1104   0.153E+00    0.684E-01
DAV:   3    -0.897323478939E+03    0.10795E-01   -0.15538E-02  1032   0.773E-01    0.349E-01
DAV:   4    -0.897321865100E+03    0.16138E-02   -0.25071E-02  1136   0.674E-01    0.144E-01
DAV:   5    -0.897322248876E+03   -0.38378E-03   -0.82648E-03   864   0.245E-01    0.156E-01
DAV:   6    -0.897322059283E+03    0.18959E-03   -0.28508E-03  1088   0.201E-01    0.662E-02
DAV:   7    -0.897322006953E+03    0.52330E-04   -0.47907E-04   496   0.671E-02
   1 F= -.89732201E+03 E0= -.89732201E+03  d E =-.126208E-17

  free  energy   TOTEN  =      -897.32200695 eV
  energy  without entropy=     -897.32200695  energy(sigma->0) =     -897.32200695
```

With the other k-point the same atoms gave this.

```
   1 F= -.89726497E+03 E0= -.89726497E+03  d E =-.409421E-21
```

Among the native defects, the two relaxed states gave these values.

| State | E_defect − E_perfect (eV) | Far atoms' constant (V) | E_corr (eV) | E_f against the pure elements, at E_F = 0 (eV) |
|---|---|---|---|---|
| F-on-O antisite at +1 | −1.110 | 0.007 | 0.168 | −2.06 |
| O-on-F antisite at −1 | 1.384 | −0.007 | 0.167 | 2.67 |

The pair's cell lies −897.3220 − (−897.7847) = 0.463 eV from the perfect one, and its largest force ended at 0.031 eV/Å. The relaxation and the second sampling of k took 21 min of wall time on 16 CPU cores. Far apart the two are cheapest at charges +1 and −1, where they cost (−1.110) + (0.168) + (1.384) + (0.167) = 0.609 eV, counting each one's difference and its correction. Two such point charges attract by 0.472 eV among their images and by 0.454 eV alone, so +0.018 eV is added to the pair's cell. Their binding energy is 0.609 − (0.481) = 0.13 ± 0.08 eV, where a positive value means that they attract. The error bar covers the k-points, the corrections and the three relaxations, and leaves out strain between images and the functional. An exchange adds and removes nothing, so the pair costs 0.48 eV under any conditions.

## The Sn-on-Zn antisite with the Zn-on-Sn antisite

The two sites are 3.55 Å apart in the perfect crystal. VASP printed this energy after each step of the relaxation, in eV, and then these last iterations.

```
   1 F= -.89290519E+03 E0= -.89290519E+03  d E =-.917168E-33
   1 F= -.89475198E+03 E0= -.89475198E+03  d E =-.894752E+03
   2 F= -.89565966E+03 E0= -.89565966E+03  d E =-.895660E+03
   3 F= -.89587534E+03 E0= -.89587534E+03  d E =-.895875E+03
   4 F= -.89600850E+03 E0= -.89600850E+03  d E =-.896009E+03
   5 F= -.89606059E+03 E0= -.89606059E+03  d E =-.896061E+03
   6 F= -.89610194E+03 E0= -.89610194E+03  d E =-.896102E+03
   7 F= -.89613928E+03 E0= -.89613928E+03  d E =-.896139E+03
   8 F= -.89616761E+03 E0= -.89616761E+03  d E =-.896168E+03
   9 F= -.89618726E+03 E0= -.89618726E+03  d E =-.896187E+03
  10 F= -.89621200E+03 E0= -.89621200E+03  d E =-.896212E+03
  11 F= -.89623750E+03 E0= -.89623750E+03  d E =-.896237E+03
  12 F= -.89626348E+03 E0= -.89626348E+03  d E =-.896263E+03
  13 F= -.89628911E+03 E0= -.89628911E+03  d E =-.896289E+03
  14 F= -.89632366E+03 E0= -.89632366E+03  d E =-.896324E+03
  15 F= -.89634687E+03 E0= -.89634687E+03  d E =-.896347E+03
  16 F= -.89637672E+03 E0= -.89637672E+03  d E =-.896377E+03
  17 F= -.89639109E+03 E0= -.89639109E+03  d E =-.896391E+03
  18 F= -.89640262E+03 E0= -.89640262E+03  d E =-.896403E+03
  19 F= -.89640760E+03 E0= -.89640760E+03  d E =-.896408E+03
  20 F= -.89641261E+03 E0= -.89641261E+03  d E =-.896413E+03
  21 F= -.89641462E+03 E0= -.89641462E+03  d E =-.896415E+03
   1 F= -.89641601E+03 E0= -.89641601E+03  d E =-.697953E-20
   1 F= -.89628820E+03 E0= -.89628820E+03  d E =-.379120E-17
   1 F= -.89641483E+03 E0= -.89641483E+03  d E =-.564718E-20

       N       E                     dE             d eps       ncg     rms          rms(c)
...
DAV:  11    -0.896417808289E+03    0.10219E-01   -0.41931E-02  1240   0.848E-01    0.454E-01
DAV:  12    -0.896417660164E+03    0.14812E-03   -0.67192E-02  1160   0.898E-01    0.430E-01
DAV:  13    -0.896418003933E+03   -0.34377E-03   -0.13050E-02  1224   0.519E-01    0.475E-01
DAV:  14    -0.896414245071E+03    0.37589E-02   -0.23507E-02  1112   0.529E-01    0.131E-01
DAV:  15    -0.896414745041E+03   -0.49997E-03   -0.76220E-03   856   0.238E-01    0.878E-02
DAV:  16    -0.896414825368E+03   -0.80327E-04   -0.92315E-04   696   0.133E-01
   1 F= -.89641483E+03 E0= -.89641483E+03  d E =-.564718E-20

  free  energy   TOTEN  =      -896.41482537 eV
  energy  without entropy=     -896.41482537  energy(sigma->0) =     -896.41482537
```

With the other k-point the same atoms gave this.

```
   1 F= -.89637016E+03 E0= -.89637016E+03  d E =-.164772E-28
```

Among the native defects, the two relaxed states gave these values.

| State | E_defect − E_perfect (eV) | Far atoms' constant (V) | E_corr (eV) | E_f against the pure elements, at E_F = 0 (eV) |
|---|---|---|---|---|
| Sn-on-Zn antisite at 0 | −14.789 | 0.000 | 0.000 | 0.99 |
| Zn-on-Sn antisite at 0 | 15.665 | 0.000 | 0.000 | −0.11 |

The pair's cell lies −896.4148 − (−897.7847) = 1.370 eV from the perfect one, and its largest force ended at 0.070 eV/Å. The relaxation and the second sampling of k took 47 min of wall time on 16 CPU cores. Far apart the two are cheapest at charges 0 and 0, where they cost (−14.789) + (0.000) + (15.665) + (0.000) = 0.876 eV, counting each one's difference and its correction. Their binding energy is 0.876 − (1.370) = −0.49 ± 0.02 eV, where a positive value means that they attract. The error bar covers the k-points, the corrections and the three relaxations, and leaves out strain between images and the functional. An exchange adds and removes nothing, so the pair costs 1.37 eV under any conditions.

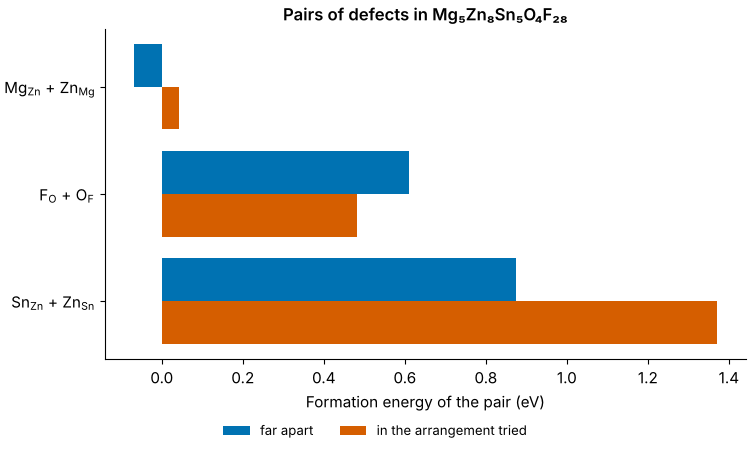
Each neutral pair's formation energy with its two defects far apart, and with the second on the nearest site of its kind to the first one's chosen site, which needn't be the closest pair in the crystal. The difference is their binding energy. A subscript is the site.

One arrangement of each pair was tried: the first defect on its chosen site, and the second on the nearest to that, which needn't be its own best. Another may bind more strongly.
